# Growing a film: the amorphous limit and substrates: KRb3Ca6Au2F18, polymorph F1

The nominal charges in KRb3Ca6Au2F18 are K +1, Rb +1, Ca +2, Au +1 and F -1.

Five copies of S1, of 120 atoms each, were melted in the learned potential at 2000 K, which is superheated and no melting point, and held there for 8 ps. Each liquid was relaxed as it stood, and also cooled from 1500 to 400 K at 34.4 K/ps and then relaxed.

To melt it, the crystal was expanded and heated in steps. The slowest element's mean square displacement in each step, as the median of the five, and then in each held liquid over its second half:
```
1200 K  1.34 Å²
1600 K  2.57 Å²
2000 K  7.04 Å²
in the liquids: 11.4 7.4 6.6 8.8 7.5 Å²
```

Energies in meV/atom at 0 K. Strongest Bragg peak (S1 has 0.69; above 0.5 not counted as a glass). Share of the nominal anions bonded to another one.
```
melt  quench   E - E(S1)  V/V(S1)  Bragg peak  paired anions
   1  at once      +98.9     1.09        0.12           0.00
   2  at once      +90.7     1.15        0.12           0.00
   3  at once      +83.5     1.10        0.14           0.00
   4  at once      +86.8     1.11        0.15           0.00
   5  at once      +81.7     1.10        0.12           0.00
   1  cooled       +66.9     1.10        0.16           0.00
   2  cooled       +56.1     1.06        0.12           0.00
   3  cooled       +56.5     1.13        0.17           0.00
   4  cooled       +70.4     1.09        0.11           0.00
   5  cooled       +59.9     1.10        0.12           0.00
at once: 5 glasses, lowest +81.7, mean +88.3, standard deviation 6.8
cooled: 5 glasses, lowest +56.1, mean +62.0, standard deviation 6.4
```

The samples are small and were cooled in picoseconds, so a real amorphous film would lie lower, and the limit is an upper bound. The standard deviation is between melts, and leaves out the error of the potential. Only lattices were compared, with nothing calculated of the interface or of reactions at it. Matches in large cells often arise by chance.

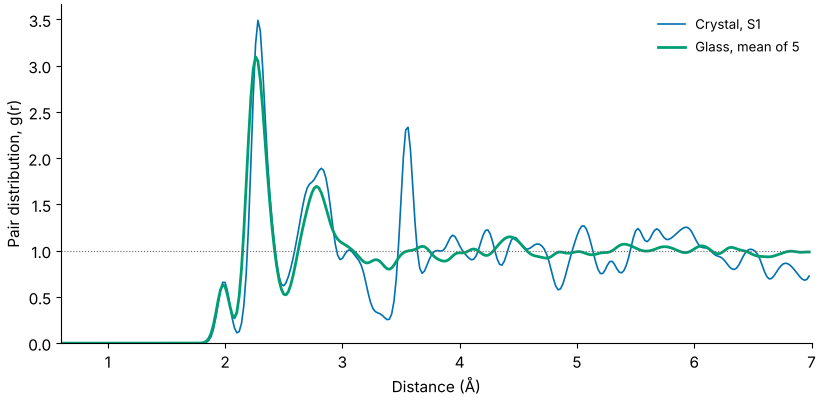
The pair distribution of all atoms in S1 and in the cooled glasses, broadened by 0.05 Å.

Each close polymorph's matches follow. Planes are indexed in the conventional cell on the first line, and a positive strain stretches the film.

```
F1: P2_1, a b c 3.534 22.392 12.176, angles 90.0 91.4 90.0, from DFT, at this ordering's positions with shared sites taken as one
substrate  face        film plane  cells, film:substrate  area (Å²)  film's strains (%)
Ge         (1 1 1)     (0 1 0)                       2:6       83.1  -0.51 -2.96
substrates that match: 1 of 29
```

```
S23: Pm, a b c 12.170 3.525 22.485, angles 90.0 90.4 90.0, from DFT, at this ordering's positions with shared sites taken as one
substrate  face        film plane  cells, film:substrate  area (Å²)  film's strains (%)
Ge         (1 1 1)     (0 0 1)                       2:6       83.1  -1.45 -1.76
GaAs       (1 1 1)     (0 0 1)                       2:6       82.9  -1.53 -1.84
InP        (1 1 1)     (0 0 1)                       2:6       90.0  +2.60 +2.28
substrates that match: 3 of 29
```

```
S20: Pm, a b c 12.064 3.532 22.700, angles 90.0 92.1 90.0, from DFT
substrate  face        film plane  cells, film:substrate  area (Å²)  film's strains (%)
Ge         (1 1 1)     (0 0 1)                       2:6       83.1  -0.57 -1.98
GaAs       (1 1 1)     (0 0 1)                       2:6       82.9  -0.66 -2.06
substrates that match: 2 of 29
```

```
S5: Pm, a b c 12.163 3.547 22.552, angles 90.0 91.5 90.0, from DFT
substrate  face        film plane  cells, film:substrate  area (Å²)  film's strains (%)
Ge         (1 1 1)     (0 0 1)                       2:6       83.1  -1.39 -2.37
GaAs       (1 1 1)     (0 0 1)                       2:6       82.9  -1.47 -2.46
InP        (1 1 1)     (0 0 1)                       2:6       90.0  +2.66 +1.64
substrates that match: 3 of 29
```

```
F3: P1, a b c 3.555 11.870 22.726, angles 90.0 89.4 88.4, from DFT, at this ordering's positions with shared sites taken as one
substrates that match: 0 of 29
```

```
F3-16: P1, a b c 3.562 11.998 22.373, angles 88.9 89.2 89.1, from DFT
substrate  face        film plane  cells, film:substrate  area (Å²)  film's strains (%)
Ge         (1 1 1)     (0 0 1)                       2:6       83.1  +0.17 -2.98
substrates that match: 1 of 29
```

```
S106: Cm, a b c 22.483 7.046 12.092, angles 90.0 90.7 90.0, from DFT
substrate  face        film plane  cells, film:substrate  area (Å²)  film's strains (%)
Ge         (1 1 1)     (1 0 0)                       1:6       83.1  -0.81 -1.72
GaAs       (1 1 1)     (1 0 0)                       1:6       82.9  -0.89 -1.81
substrates that match: 2 of 29
```

```
S86: P1, a b c 3.529 12.160 22.367, angles 88.5 87.7 88.0, from DFT
substrates that match: 0 of 29
```

```
S578: P-1, a b c 8.637 8.822 14.209, angles 73.5 72.3 88.7, from DFT, at this ordering's positions with shared sites taken as one
substrate  face        film plane  cells, film:substrate  area (Å²)  film's strains (%)
BaF2       (0 0 1)     (0 0 1)                       1:4       76.0  +1.45 -1.61
SrTiO3     (0 0 1)     (0 0 1)                       1:5       75.9  +1.38 -1.68
NaCl       (0 0 1)     (0 0 1)                       1:5       77.0  +2.11 -0.97
KCl        (0 0 1)     (0 0 1)                       1:4       77.6  +2.51 -0.58
GaP        (0 0 1)     (0 0 1)                       1:5       74.0  +0.05 -2.97
LiF        (0 0 1)     (1 0 0)                      1:15      118.6  +1.39 -2.68
substrates that match: 6 of 29
```

Those substrates' conventional cells, in Å, as relaxed in r²SCAN+rVV10:
```
Ge       Fd-3m     5.654 5.654 5.654
GaAs     F-43m     5.649 5.649 5.649
InP      F-43m     5.887 5.887 5.887
BaF2     Fm-3m     6.166 6.166 6.166
SrTiO3   Pm-3m     3.897 3.897 3.897
NaCl     Fm-3m     5.551 5.551 5.551
KCl      Fm-3m     6.230 6.230 6.230
GaP      F-43m     5.439 5.439 5.439
LiF      Fm-3m     3.977 3.977 3.977
```
